# Powder patterns and thermal motion: KY6AgAuBr21, polymorph F2

DFT here is VASP in r²SCAN+rVV10.

The nominal charges in KY6AgAuBr21 are K +1, Y +3, Ag +1, Au +1 and Br -1.

The phonons here are calculated in the learned interatomic potential that was used for the structure search.

A powder pattern is how a laboratory would recognise the phase. The lines' places follow from the cell by Bragg's law, λ = 2d sin θ, and their strengths from the structure factor F = Σ f·exp(−2π² g·U·g)·exp(2πi g·r), summed over the atoms. Here g is the reciprocal vector of length 1/d, r an atom's place, U its tensor of mean square displacements, and f its scattering strength. For X-rays f starts at the atomic number and falls with sin θ/λ, and for neutrons it's a fixed length, which doesn't grow with the atomic number. Both come from standard tables for neutral, natural atoms. The wavelength is set to λ = 1.5406 Å (copper Kα₁) throughout.

Polymorph F2 is an ensemble of orderings. Patterns were simulated for ordering F2-1 (P1, 60 atoms) and ordering F2-2 (P1, 60 atoms), which stand for 68% and 32% of its weight at 300 K, each for itself and for any uncalculated orderings that are assigned to it. The drawn pattern is their sum with those weights. Each is a periodic ordering, so disorder within a crystal isn't included.

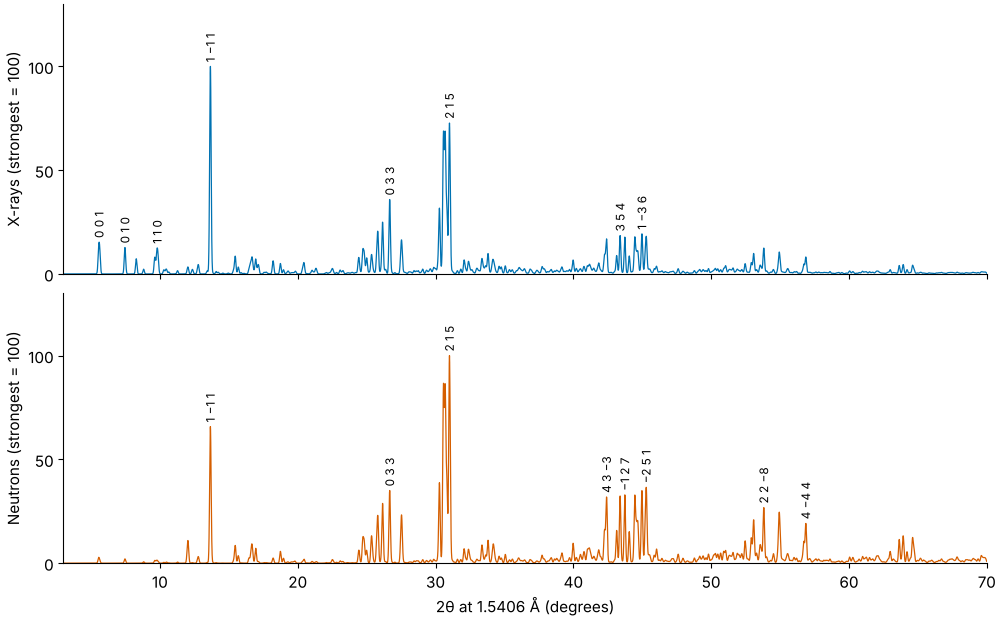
The calculated powder pattern of ordering F2-1 and ordering F2-2, added by their weights as separate crystallites, for X-rays (top) and neutrons (bottom). Lines are given a full width of 0.12°, and some strong peaks are labelled, in the conventional cell of ordering F2-1, by the reflection that adds the most at their top.

## Ordering F2-1

DFT's static cell, in P1, has a = 10.933, b = 12.224 and c = 15.737 Å, with α = 82.0°, β = 83.6° and γ = 75.7°. The thermal strain comes from the learned potential's phonons in twelve strained cells. To first order it is the elastic compliance times Σ E·γ/V, where E is a mode's energy with its zero-point part, γ its Grüneisen tensor and V the volume. At 300 K that gives 0.96%, 0.61% and 0.96% along a, b and c. The cell then has a = 11.039, b = 12.299 and c = 15.888 Å, with α = 82.0°, β = 83.4° and γ = 75.9°, which is 2.6% larger in volume. The fractional coordinates are left as DFT's.

### Thermal motion

An atom of mass m has U = Σ E·e·e*/(m·ω²), averaged over the mesh's wave vectors and summed over the branches, where E is a mode's energy with its zero-point part and e the atom's part of its eigenvector. These come from the learned potential's harmonic phonons, on a mesh of 8×6×6. A finite mesh misses a little of the longest waves' motion. At 300 K the distinct sites have the following, in Å², with B = 8π²U for the mean.

| Element and Wyckoff letter | x | y | z | Least U | Middle | Greatest | Mean U | B |
| --- | --- | --- | --- | --- | --- | --- | --- | --- |
| K a | 0.1045 | 0.0671 | 0.0612 | 0.0269 | 0.0305 | 0.1193 | 0.0589 | 4.65 |
| K a | 0.8866 | 0.2590 | 0.2588 | 0.0273 | 0.0308 | 0.1283 | 0.0621 | 4.91 |
| Br a | 0.8196 | 0.8565 | 0.8006 | 0.0269 | 0.0414 | 0.0665 | 0.0449 | 3.55 |
| Br a | 0.9820 | 0.0990 | 0.8798 | 0.0250 | 0.0376 | 0.0479 | 0.0368 | 2.91 |
| Br a | 0.0312 | 0.5325 | 0.7838 | 0.0282 | 0.0342 | 0.1068 | 0.0564 | 4.46 |
| Br a | 0.2048 | 0.7906 | 0.8629 | 0.0285 | 0.0408 | 0.0730 | 0.0474 | 3.75 |
| Br a | 0.7489 | 0.0802 | 0.5730 | 0.0242 | 0.0287 | 0.0548 | 0.0359 | 2.83 |
| Br a | 0.8813 | 0.3088 | 0.6817 | 0.0212 | 0.0253 | 0.0495 | 0.0320 | 2.53 |
| Br a | 0.3419 | 0.3727 | 0.2864 | 0.0216 | 0.0250 | 0.0380 | 0.0282 | 2.23 |
| Br a | 0.4556 | 0.2597 | 0.0515 | 0.0233 | 0.0271 | 0.0567 | 0.0357 | 2.82 |
| Br a | 0.6423 | 0.2971 | 0.3881 | 0.0215 | 0.0248 | 0.0381 | 0.0281 | 2.22 |
| Br a | 0.5442 | 0.3900 | 0.6114 | 0.0221 | 0.0259 | 0.0562 | 0.0348 | 2.74 |
| Br a | 0.2679 | 0.5740 | 0.0789 | 0.0237 | 0.0299 | 0.0517 | 0.0351 | 2.77 |
| Br a | 0.1245 | 0.3363 | 0.9832 | 0.0220 | 0.0243 | 0.0426 | 0.0296 | 2.34 |
| Br a | 0.3936 | 0.4743 | 0.8352 | 0.0221 | 0.0282 | 0.0571 | 0.0358 | 2.83 |
| Br a | 0.6137 | 0.1795 | 0.8259 | 0.0228 | 0.0269 | 0.0612 | 0.0370 | 2.92 |
| Br a | 0.8066 | 0.1718 | 0.1025 | 0.0261 | 0.0342 | 0.0562 | 0.0389 | 3.07 |
| Br a | 0.9934 | 0.4747 | 0.2097 | 0.0258 | 0.0376 | 0.0520 | 0.0385 | 3.04 |
| Br a | 0.0009 | 0.8491 | 0.1048 | 0.0252 | 0.0378 | 0.0411 | 0.0347 | 2.74 |
| Br a | 0.1864 | 0.1556 | 0.2187 | 0.0263 | 0.0340 | 0.0553 | 0.0385 | 3.04 |
| Br a | 0.7585 | 0.4171 | 0.9091 | 0.0232 | 0.0273 | 0.0591 | 0.0365 | 2.88 |
| Br a | 0.8789 | 0.6341 | 0.0109 | 0.0220 | 0.0273 | 0.0468 | 0.0320 | 2.53 |
| Br a | 0.3299 | 0.7031 | 0.6177 | 0.0223 | 0.0252 | 0.0522 | 0.0332 | 2.62 |
| Br a | 0.4504 | 0.6085 | 0.3879 | 0.0244 | 0.0286 | 0.0525 | 0.0352 | 2.78 |
| Br a | 0.6669 | 0.6211 | 0.7065 | 0.0220 | 0.0263 | 0.0499 | 0.0327 | 2.59 |
| Br a | 0.5469 | 0.7143 | 0.9364 | 0.0243 | 0.0290 | 0.0540 | 0.0358 | 2.82 |
| Br a | 0.2434 | 0.9067 | 0.4146 | 0.0234 | 0.0289 | 0.0556 | 0.0360 | 2.84 |
| Br a | 0.1194 | 0.6787 | 0.3157 | 0.0220 | 0.0267 | 0.0539 | 0.0342 | 2.70 |
| Br a | 0.3894 | 0.8130 | 0.1599 | 0.0247 | 0.0298 | 0.0618 | 0.0387 | 3.06 |
| Br a | 0.6083 | 0.5097 | 0.1657 | 0.0247 | 0.0290 | 0.0601 | 0.0379 | 2.99 |
| Br a | 0.7859 | 0.5332 | 0.4676 | 0.0292 | 0.0387 | 0.0718 | 0.0466 | 3.68 |
| Br a | 0.9604 | 0.7967 | 0.5253 | 0.0262 | 0.0338 | 0.0696 | 0.0432 | 3.41 |
| Br a | 0.0136 | 0.2226 | 0.4429 | 0.0238 | 0.0385 | 0.0588 | 0.0404 | 3.19 |
| Br a | 0.2234 | 0.4547 | 0.5358 | 0.0276 | 0.0376 | 0.0622 | 0.0425 | 3.35 |
| Br a | 0.7307 | 0.7503 | 0.2445 | 0.0231 | 0.0292 | 0.0499 | 0.0341 | 2.69 |
| Br a | 0.8727 | 0.9902 | 0.3343 | 0.0220 | 0.0249 | 0.0423 | 0.0298 | 2.35 |
| Br a | 0.3551 | 0.0259 | 0.9382 | 0.0217 | 0.0266 | 0.0385 | 0.0289 | 2.28 |
| Br a | 0.4560 | 0.9330 | 0.7135 | 0.0242 | 0.0266 | 0.0537 | 0.0348 | 2.75 |
| Br a | 0.6574 | 0.9468 | 0.0346 | 0.0215 | 0.0250 | 0.0465 | 0.0310 | 2.45 |
| Br a | 0.5414 | 0.0637 | 0.2683 | 0.0231 | 0.0266 | 0.0574 | 0.0357 | 2.82 |
| Br a | 0.2476 | 0.2357 | 0.7496 | 0.0236 | 0.0294 | 0.0541 | 0.0357 | 2.82 |
| Br a | 0.1175 | 0.0127 | 0.6428 | 0.0226 | 0.0254 | 0.0577 | 0.0352 | 2.78 |
| Br a | 0.3858 | 0.1434 | 0.4949 | 0.0224 | 0.0264 | 0.0599 | 0.0362 | 2.86 |
| Br a | 0.6026 | 0.8484 | 0.4867 | 0.0217 | 0.0278 | 0.0567 | 0.0354 | 2.79 |
| Y a | 0.2236 | 0.3572 | 0.1364 | 0.0198 | 0.0246 | 0.0300 | 0.0248 | 1.96 |
| Y a | 0.7819 | 0.3023 | 0.5292 | 0.0195 | 0.0254 | 0.0301 | 0.0250 | 1.98 |
| Y a | 0.3644 | 0.2551 | 0.8919 | 0.0207 | 0.0237 | 0.0314 | 0.0252 | 1.99 |
| Y a | 0.6432 | 0.3988 | 0.7669 | 0.0207 | 0.0226 | 0.0323 | 0.0252 | 1.99 |
| Y a | 0.2105 | 0.6876 | 0.4750 | 0.0206 | 0.0257 | 0.0332 | 0.0265 | 2.09 |
| Y a | 0.7872 | 0.6436 | 0.8487 | 0.0209 | 0.0278 | 0.0297 | 0.0261 | 2.06 |
| Y a | 0.3587 | 0.6000 | 0.2310 | 0.0228 | 0.0239 | 0.0365 | 0.0277 | 2.19 |
| Y a | 0.6408 | 0.7244 | 0.0909 | 0.0220 | 0.0242 | 0.0348 | 0.0270 | 2.13 |
| Y a | 0.2132 | 0.0069 | 0.8013 | 0.0200 | 0.0270 | 0.0289 | 0.0253 | 2.00 |
| Y a | 0.7745 | 0.9663 | 0.1788 | 0.0200 | 0.0245 | 0.0285 | 0.0243 | 1.92 |
| Y a | 0.3549 | 0.9261 | 0.5618 | 0.0209 | 0.0225 | 0.0325 | 0.0253 | 2.00 |
| Y a | 0.6332 | 0.0648 | 0.4260 | 0.0212 | 0.0227 | 0.0310 | 0.0250 | 1.97 |
| Ag a | 0.9613 | 0.8736 | 0.9292 | 0.0414 | 0.0498 | 0.0783 | 0.0565 | 4.46 |
| Ag a | 0.0935 | 0.4061 | 0.3632 | 0.0302 | 0.0565 | 0.1193 | 0.0687 | 5.42 |
| Au a | 0.9981 | 0.5038 | 0.5143 | 0.0309 | 0.0387 | 0.0464 | 0.0387 | 3.05 |
| Au a | 0.9921 | 0.6595 | 0.6520 | 0.0308 | 0.0348 | 0.0588 | 0.0415 | 3.27 |

| T (K) | Mean U of K | Mean U of Br | Mean U of Y | Mean U of Ag | Mean U of Au |
| --- | --- | --- | --- | --- | --- |
| 0 | 0.0055 | 0.0032 | 0.0022 | 0.0040 | 0.0023 |
| 100 | 0.0210 | 0.0126 | 0.0089 | 0.0212 | 0.0135 |
| 200 | 0.0406 | 0.0244 | 0.0172 | 0.0418 | 0.0268 |
| 300 | 0.0605 | 0.0364 | 0.0256 | 0.0626 | 0.0401 |
| 400 | 0.0805 | 0.0485 | 0.0341 | 0.0833 | 0.0534 |
| 600 | 0.1205 | 0.0726 | 0.0510 | 0.1249 | 0.0800 |
| 900 | 0.1806 | 0.1089 | 0.0765 | 0.1874 | 0.1200 |

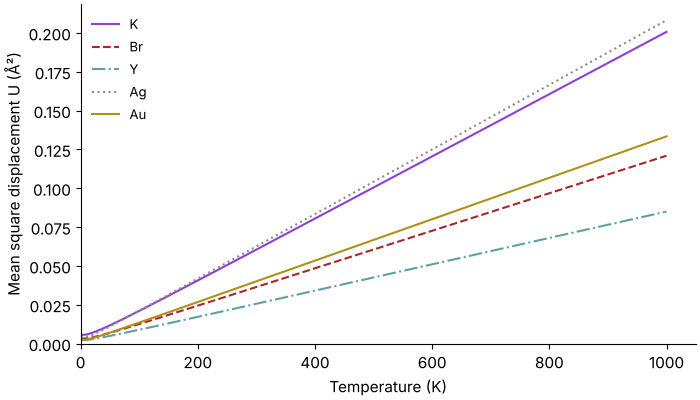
The harmonic mean square displacement along one direction in ordering F2-1, averaged over directions and over each element's atoms. What remains at 0 K is zero-point motion.

### The strongest X-ray line, worked through

For 1 −1 1, d = 6.4710 Å, so 2θ = 13.67° and sin θ/λ = 0.0773 per Å. Each element's sum is over its atoms in the calculated cell of 60, and holds their phases and thermal factors.

| Element | f (electrons) | Sum, real part | Imaginary part |
| --- | --- | --- | --- |
| K | 17.41 | 1.483 | −0.067 |
| Br | 33.40 | −0.558 | −0.001 |
| Y | 36.55 | 11.815 | −0.055 |
| Ag | 45.07 | 1.864 | 0.399 |
| Au | 76.61 | 1.959 | −0.041 |

Adding f times each sum gives |F| = 673.1 electrons. The line's strength is |F|² times the number of equivalent reflections, 2, times the Lorentz and polarisation factor (1 + cos²2θ)/(sin²θ·cos θ) = 138.2. Neutrons have the same form without the factor 1 + cos²2θ.

### Lines

From 2θ = 3.1° to 70°, 212 distinct reflections reach 1% of the strongest for X-rays or for neutrons. These are the 150 strongest. Reflections that overlap are listed apart.

| h k l | d (Å) | 2θ (°) | Equivalents | X-ray F (electrons) | X-ray strength (strongest = 100) | Neutron F (fm) | Neutron strength (strongest = 100) |
| --- | --- | --- | --- | --- | --- | --- | --- |
| 0 0 1 | 15.6777 | 5.63 | 2 | 101.5 | 13.6 | 7.1 | 1.2 |
| 0 1 0 | 11.8476 | 7.46 | 2 | 128.5 | 12.4 | 11.0 | 1.6 |
| 1 0 0 | 10.6657 | 8.28 | 2 | 107.9 | 7.1 | 1.4 | 0.0 |
| 0 1 1 | 10.0214 | 8.82 | 2 | 71.0 | 2.7 | 8.9 | 0.8 |
| 1 0 1 | 9.1878 | 9.62 | 2 | 136.7 | 8.4 | 11.9 | 1.2 |
| 1 1 0 | 9.0388 | 9.78 | 2 | 154.9 | 10.4 | 14.1 | 1.6 |
| 0 1 −1 | 8.9701 | 9.85 | 2 | 124.0 | 6.6 | 2.8 | 0.1 |
| 1 0 −1 | 8.4903 | 10.41 | 2 | 66.5 | 1.7 | 3.3 | 0.1 |
| 1 1 1 | 8.4336 | 10.48 | 2 | 81.2 | 2.5 | 9.4 | 0.6 |
| 0 0 2 | 7.8389 | 11.28 | 2 | 82.6 | 2.2 | 10.7 | 0.7 |
| 1 1 −1 | 7.3408 | 12.05 | 2 | 112.3 | 3.6 | 44.6 | 10.3 |
| 1 −1 0 | 7.1447 | 12.38 | 2 | 83.5 | 1.9 | 5.2 | 0.1 |
| 0 1 2 | 6.9126 | 12.80 | 2 | 145.1 | 5.3 | 26.7 | 3.3 |
| 1 0 2 | 6.5883 | 13.43 | 2 | 83.2 | 1.6 | 8.8 | 0.3 |
| 1 −1 1 | 6.4710 | 13.67 | 2 | 673.1 | 100.0 | 119.2 | 57.3 |
| 0 2 1 | 5.7644 | 15.36 | 2 | 94.7 | 1.6 | 19.5 | 1.2 |
| 1 2 1 | 5.7239 | 15.47 | 2 | 249.7 | 10.7 | 55.8 | 9.8 |
| 2 1 0 | 5.3500 | 16.56 | 2 | 161.1 | 3.9 | 15.1 | 0.6 |
| 0 2 −1 | 5.3424 | 16.58 | 2 | 103.1 | 1.6 | 6.0 | 0.1 |
| 2 0 0 | 5.3328 | 16.61 | 2 | 42.7 | 0.3 | 30.7 | 2.6 |
| −1 1 2 | 5.3135 | 16.67 | 2 | 216.6 | 6.9 | 49.9 | 6.8 |
| 0 0 3 | 5.2259 | 16.95 | 2 | 247.2 | 8.7 | 56.9 | 8.5 |
| 2 0 1 | 5.1844 | 17.09 | 2 | 148.8 | 3.1 | 13.6 | 0.5 |
| 1 2 −1 | 5.1647 | 17.16 | 2 | 154.6 | 3.3 | 14.2 | 0.5 |
| 2 1 −1 | 4.8641 | 18.22 | 2 | 220.1 | 5.9 | 28.6 | 1.9 |
| 2 1 2 | 4.7305 | 18.74 | 2 | 246.1 | 7.0 | 56.6 | 7.0 |
| 2 −1 1 | 4.3472 | 20.41 | 2 | 137.5 | 1.8 | 8.0 | 0.1 |
| 1 2 −2 | 4.3364 | 20.46 | 2 | 246.8 | 5.9 | 34.6 | 2.2 |
| 2 2 −1 | 4.1694 | 21.29 | 2 | 142.1 | 1.8 | 11.6 | 0.2 |
| 0 3 0 | 3.9492 | 22.50 | 2 | 125.2 | 1.2 | 31.3 | 1.5 |
| −2 1 2 | 3.8492 | 23.09 | 2 | 156.8 | 1.8 | 27.1 | 1.1 |
| 1 3 2 | 3.8147 | 23.30 | 2 | 150.1 | 1.7 | 21.3 | 0.6 |
| 3 1 0 | 3.6463 | 24.39 | 2 | 224.5 | 3.4 | 31.1 | 1.3 |
| 2 3 0 | 3.5984 | 24.72 | 2 | 468.4 | 14.3 | 102.4 | 13.3 |
| 2 0 −3 | 3.5838 | 24.82 | 2 | 441.6 | 12.6 | 95.9 | 11.6 |
| 3 0 0 | 3.5552 | 25.03 | 2 | 256.0 | 4.2 | 39.8 | 2.0 |
| 1 2 4 | 3.5115 | 25.34 | 2 | 397.1 | 9.7 | 100.8 | 12.3 |
| 3 2 1 | 3.4478 | 25.82 | 2 | 621.8 | 23.0 | 140.9 | 23.2 |
| 1 1 −4 | 3.4034 | 26.16 | 2 | 655.8 | 24.9 | 148.9 | 25.2 |
| 0 3 3 | 3.3405 | 26.66 | 2 | 801.5 | 35.7 | 166.4 | 30.4 |
| 3 2 −1 | 3.2420 | 27.49 | 2 | 177.4 | 1.6 | 21.9 | 0.5 |
| 2 −2 2 | 3.2355 | 27.55 | 2 | 577.3 | 17.3 | 148.3 | 22.7 |
| −1 2 4 | 3.1023 | 28.75 | 2 | 205.7 | 2.0 | 36.0 | 1.2 |
| 1 4 1 | 3.0687 | 29.08 | 2 | 239.7 | 2.7 | 42.9 | 1.7 |
| 1 3 4 | 3.0415 | 29.34 | 2 | 184.0 | 1.5 | 26.5 | 0.6 |
| 0 3 −3 | 2.9900 | 29.86 | 2 | 280.8 | 3.4 | 46.8 | 1.9 |
| 1 2 5 | 2.9588 | 30.18 | 2 | 188.5 | 1.5 | 26.3 | 0.6 |
| 0 3 4 | 2.9567 | 30.20 | 2 | 269.4 | 3.1 | 44.8 | 1.7 |
| 2 −2 3 | 2.9322 | 30.46 | 2 | 204.1 | 1.7 | 32.4 | 0.9 |
| 2 4 1 | 2.9254 | 30.53 | 2 | 204.9 | 1.7 | 34.4 | 1.0 |
| −3 1 2 | 2.9217 | 30.57 | 2 | 1475.2 | 90.3 | 343.7 | 100.0 |
| 0 2 5 | 2.9129 | 30.67 | 2 | 238.1 | 2.3 | 37.1 | 1.2 |
| 1 4 −1 | 2.9099 | 30.70 | 2 | 1461.8 | 87.8 | 340.6 | 97.4 |
| 2 1 5 | 2.8827 | 31.00 | 2 | 1374.5 | 76.1 | 333.3 | 91.7 |
| 3 0 −3 | 2.8301 | 31.59 | 2 | 205.0 | 1.6 | 51.0 | 2.1 |
| 3 2 4 | 2.7884 | 32.07 | 2 | 446.5 | 7.5 | 98.8 | 7.6 |
| 2 4 −1 | 2.7651 | 32.35 | 2 | 172.0 | 1.1 | 47.2 | 1.7 |
| 2 3 −3 | 2.7624 | 32.38 | 2 | 413.5 | 6.3 | 85.5 | 5.6 |
| 4 1 0 | 2.7413 | 32.64 | 2 | 240.7 | 2.1 | 40.1 | 1.2 |
| 0 4 3 | 2.7138 | 32.98 | 2 | 203.9 | 1.5 | 32.3 | 0.8 |
| 4 2 1 | 2.6988 | 33.17 | 2 | 203.5 | 1.4 | 41.0 | 1.2 |
| 4 1 2 | 2.6844 | 33.35 | 2 | 442.2 | 6.7 | 102.8 | 7.6 |
| 4 1 −1 | 2.6497 | 33.80 | 2 | 341.2 | 3.9 | 69.1 | 3.4 |
| 0 2 −5 | 2.6485 | 33.82 | 2 | 467.6 | 7.3 | 108.4 | 8.2 |
| 1 1 6 | 2.6242 | 34.14 | 2 | 266.5 | 2.3 | 45.9 | 1.5 |
| 1 −4 1 | 2.6218 | 34.17 | 2 | 260.4 | 2.2 | 65.9 | 3.0 |
| −1 4 2 | 2.6181 | 34.22 | 2 | 267.9 | 2.3 | 78.0 | 4.2 |
| 0 1 6 | 2.6155 | 34.26 | 2 | 272.4 | 2.4 | 45.9 | 1.4 |
| 1 0 6 | 2.5891 | 34.62 | 2 | 296.8 | 2.8 | 63.4 | 2.7 |
| −2 3 3 | 2.5573 | 35.06 | 2 | 395.2 | 4.8 | 84.0 | 4.6 |
| 0 5 1 | 2.3837 | 37.71 | 2 | 312.8 | 2.6 | 66.7 | 2.6 |
| 2 −2 5 | 2.3421 | 38.40 | 2 | 199.2 | 1.0 | 53.2 | 1.6 |
| −4 1 2 | 2.3288 | 38.63 | 2 | 237.8 | 1.4 | 62.0 | 2.1 |
| 0 3 6 | 2.3042 | 39.06 | 2 | 212.7 | 1.1 | 54.2 | 1.6 |
| 4 0 −3 | 2.2976 | 39.18 | 2 | 328.0 | 2.6 | 85.6 | 3.9 |
| 3 5 1 | 2.2533 | 39.98 | 2 | 258.9 | 1.5 | 81.4 | 3.4 |
| 1 4 −4 | 2.2531 | 39.98 | 2 | 520.1 | 6.2 | 119.0 | 7.3 |
| −4 2 1 | 2.2130 | 40.74 | 2 | 368.4 | 3.0 | 93.0 | 4.3 |
| 1 2 7 | 2.2091 | 40.81 | 2 | 329.3 | 2.4 | 86.3 | 3.7 |
| 0 5 −2 | 2.1993 | 41.00 | 2 | 345.0 | 2.6 | 86.7 | 3.7 |
| 3 0 6 | 2.1961 | 41.07 | 2 | 246.2 | 1.3 | 72.1 | 2.6 |
| −3 1 5 | 2.1927 | 41.13 | 2 | 225.6 | 1.1 | 73.7 | 2.7 |
| 4 1 5 | 2.1908 | 41.17 | 2 | 387.8 | 3.3 | 92.4 | 4.2 |
| 2 5 −2 | 2.1863 | 41.26 | 2 | 285.7 | 1.8 | 79.1 | 3.1 |
| 3 −3 3 | 2.1570 | 41.85 | 2 | 476.7 | 4.7 | 106.2 | 5.4 |
| 3 3 6 | 2.1509 | 41.97 | 2 | 269.5 | 1.5 | 71.7 | 2.4 |
| 5 0 0 | 2.1331 | 42.34 | 2 | 435.3 | 3.8 | 99.4 | 4.6 |
| 4 3 −3 | 2.1293 | 42.42 | 2 | 1014.4 | 20.8 | 276.5 | 35.6 |
| 3 5 4 | 2.0837 | 43.39 | 2 | 1138.1 | 24.9 | 294.7 | 38.8 |
| −1 2 7 | 2.0682 | 43.73 | 2 | 1138.5 | 24.5 | 301.1 | 40.0 |
| 5 0 3 | 2.0362 | 44.46 | 2 | 1129.0 | 23.2 | 294.5 | 37.2 |
| 5 2 −2 | 2.0292 | 44.62 | 2 | 272.4 | 1.3 | 85.6 | 3.1 |
| 2 −1 7 | 2.0267 | 44.68 | 2 | 303.8 | 1.7 | 72.8 | 2.3 |
| 3 4 −4 | 2.0161 | 44.92 | 2 | 236.3 | 1.0 | 75.9 | 2.4 |
| 1 −3 6 | 2.0139 | 44.98 | 2 | 1162.4 | 24.0 | 303.6 | 38.7 |
| −3 4 2 | 2.0013 | 45.27 | 2 | 325.2 | 1.8 | 73.7 | 2.3 |
| −2 5 1 | 2.0003 | 45.30 | 2 | 1046.7 | 19.1 | 291.5 | 35.2 |
| 4 4 5 | 1.9898 | 45.55 | 2 | 351.4 | 2.1 | 88.3 | 3.2 |
| 2 6 3 | 1.9771 | 45.86 | 2 | 378.4 | 2.4 | 98.6 | 3.9 |
| 0 1 8 | 1.9702 | 46.03 | 2 | 273.3 | 1.3 | 74.3 | 2.2 |
| −2 3 6 | 1.9698 | 46.04 | 2 | 359.1 | 2.2 | 99.9 | 4.0 |
| 2 −5 2 | 1.9083 | 47.61 | 2 | 236.9 | 0.9 | 66.1 | 1.7 |
| 1 −6 0 | 1.8656 | 48.77 | 2 | 323.5 | 1.5 | 75.8 | 2.1 |
| 5 3 −3 | 1.8516 | 49.17 | 2 | 387.0 | 2.2 | 93.9 | 3.2 |
| 4 4 −4 | 1.8352 | 49.64 | 2 | 336.1 | 1.6 | 81.1 | 2.3 |
| 5 5 1 | 1.8293 | 49.81 | 2 | 465.4 | 3.0 | 113.2 | 4.5 |
| 6 1 2 | 1.8161 | 50.19 | 2 | 362.9 | 1.8 | 103.6 | 3.7 |
| 3 1 −7 | 1.8122 | 50.31 | 2 | 474.7 | 3.1 | 118.5 | 4.9 |
| 0 2 −8 | 1.8000 | 50.67 | 2 | 283.6 | 1.1 | 92.8 | 3.0 |
| 4 6 0 | 1.7992 | 50.70 | 2 | 221.3 | 0.7 | 75.5 | 2.0 |
| 4 6 3 | 1.7927 | 50.89 | 2 | 322.5 | 1.4 | 93.0 | 2.9 |
| 4 0 −6 | 1.7919 | 50.92 | 2 | 267.7 | 1.0 | 85.4 | 2.5 |
| 6 1 −1 | 1.7876 | 51.05 | 2 | 426.6 | 2.4 | 103.0 | 3.6 |
| −3 5 1 | 1.7866 | 51.08 | 2 | 286.1 | 1.1 | 66.4 | 1.5 |
| −2 1 8 | 1.7779 | 51.35 | 2 | 280.5 | 1.0 | 75.2 | 1.9 |
| 1 5 7 | 1.7746 | 51.45 | 2 | 346.7 | 1.6 | 88.5 | 2.6 |
| 2 5 −5 | 1.7698 | 51.60 | 2 | 462.0 | 2.8 | 115.3 | 4.4 |
| 5 3 6 | 1.7606 | 51.89 | 2 | 323.1 | 1.3 | 91.1 | 2.7 |
| 2 4 8 | 1.7558 | 52.05 | 2 | 306.8 | 1.2 | 93.1 | 2.8 |
| 5 5 4 | 1.7511 | 52.19 | 2 | 247.6 | 0.8 | 71.7 | 1.7 |
| 3 −3 6 | 1.7493 | 52.25 | 2 | 328.1 | 1.4 | 94.0 | 2.9 |
| 1 7 2 | 1.7431 | 52.45 | 2 | 395.8 | 2.0 | 110.2 | 3.9 |
| 1 0 9 | 1.7428 | 52.46 | 2 | 401.0 | 2.0 | 110.8 | 4.0 |
| −3 4 5 | 1.7423 | 52.48 | 2 | 443.9 | 2.5 | 119.4 | 4.6 |
| 0 4 8 | 1.7282 | 52.94 | 2 | 227.7 | 0.6 | 73.0 | 1.7 |
| 6 0 3 | 1.7281 | 52.94 | 2 | 235.8 | 0.7 | 69.3 | 1.5 |
| 6 4 2 | 1.7239 | 53.08 | 2 | 959.0 | 11.2 | 255.7 | 20.8 |
| 2 6 6 | 1.7217 | 53.16 | 2 | 207.6 | 0.5 | 69.6 | 1.5 |
| 5 −3 0 | 1.7175 | 53.30 | 2 | 433.0 | 2.3 | 121.3 | 4.6 |
| 4 −1 7 | 1.7097 | 53.56 | 2 | 473.5 | 2.7 | 125.2 | 4.9 |
| 1 −6 3 | 1.7071 | 53.64 | 2 | 438.3 | 2.3 | 124.3 | 4.8 |
| 2 2 −8 | 1.7017 | 53.83 | 2 | 992.6 | 11.6 | 268.0 | 22.3 |
| 4 3 −6 | 1.6815 | 54.53 | 2 | 413.9 | 2.0 | 117.6 | 4.2 |
| 6 4 −1 | 1.6729 | 54.83 | 2 | 373.6 | 1.6 | 105.9 | 3.4 |
| 0 6 6 | 1.6702 | 54.93 | 2 | 984.2 | 10.9 | 272.4 | 22.3 |
| 5 4 −4 | 1.6544 | 55.50 | 2 | 360.1 | 1.4 | 91.6 | 2.5 |
| 3 3 9 | 1.6244 | 56.62 | 2 | 331.9 | 1.2 | 87.9 | 2.2 |
| 4 −4 4 | 1.6178 | 56.87 | 2 | 1026.8 | 11.0 | 282.2 | 22.7 |
| 6 −1 4 | 1.5985 | 57.62 | 2 | 259.5 | 0.7 | 73.2 | 1.5 |
| 7 3 3 | 1.5395 | 60.05 | 2 | 330.1 | 1.0 | 85.3 | 1.9 |
| 6 2 7 | 1.5069 | 61.48 | 2 | 267.7 | 0.6 | 76.5 | 1.5 |
| −1 7 5 | 1.4955 | 62.01 | 2 | 308.9 | 0.8 | 84.6 | 1.8 |
| 2 −1 10 | 1.4931 | 62.12 | 2 | 257.3 | 0.6 | 77.3 | 1.5 |
| 3 7 −4 | 1.4698 | 63.21 | 2 | 255.6 | 0.5 | 77.4 | 1.5 |
| −6 2 4 | 1.4608 | 63.65 | 2 | 818.9 | 5.4 | 237.4 | 13.5 |
| 7 5 1 | 1.4571 | 63.83 | 2 | 219.6 | 0.4 | 82.1 | 1.6 |
| 2 8 −2 | 1.4549 | 63.94 | 2 | 827.1 | 5.5 | 237.1 | 13.4 |
| 5 3 9 | 1.4443 | 64.46 | 2 | 283.3 | 0.6 | 96.9 | 2.2 |
| 4 2 10 | 1.4413 | 64.61 | 2 | 804.7 | 5.1 | 237.2 | 13.2 |
| 0 4 11 | 1.3461 | 69.82 | 2 | 281.9 | 0.5 | 83.4 | 1.5 |

## Ordering F2-2

DFT's static cell, in P1, has a = 10.908, b = 12.232 and c = 15.801 Å, with α = 82.3°, β = 83.5° and γ = 75.8°. The thermal strain comes from the learned potential's phonons in twelve strained cells. To first order it is the elastic compliance times Σ E·γ/V, where E is a mode's energy with its zero-point part, γ its Grüneisen tensor and V the volume. At 300 K that gives 0.64%, −0.28% and 1.62% along a, b and c. The cell then has a = 10.979, b = 12.199 and c = 16.057 Å, with α = 82.7°, β = 84.6° and γ = 76.8°, which is 2.7% larger in volume. The fractional coordinates are left as DFT's.

### Thermal motion

An atom of mass m has U = Σ E·e·e*/(m·ω²), averaged over the mesh's wave vectors and summed over the branches, where E is a mode's energy with its zero-point part and e the atom's part of its eigenvector. These come from the learned potential's harmonic phonons, on a mesh of 8×6×6. A finite mesh misses a little of the longest waves' motion. At 300 K the distinct sites have the following, in Å², with B = 8π²U for the mean.

| Element and Wyckoff letter | x | y | z | Least U | Middle | Greatest | Mean U | B |
| --- | --- | --- | --- | --- | --- | --- | --- | --- |
| K a | 0.9339 | 0.8782 | 0.9314 | 0.0272 | 0.0387 | 0.4082 | 0.1580 | 12.48 |
| K a | 0.0919 | 0.0857 | 0.0532 | 0.0273 | 0.0303 | 0.5575 | 0.2051 | 16.19 |
| Br a | 0.7972 | 0.8445 | 0.7780 | 0.0296 | 0.0631 | 0.1056 | 0.0661 | 5.22 |
| Br a | 0.9911 | 0.1167 | 0.8696 | 0.0279 | 0.0492 | 0.2287 | 0.1019 | 8.05 |
| Br a | 0.0234 | 0.5294 | 0.7859 | 0.0312 | 0.0356 | 0.1209 | 0.0626 | 4.94 |
| Br a | 0.2132 | 0.8038 | 0.8540 | 0.0308 | 0.0626 | 0.1521 | 0.0818 | 6.46 |
| Br a | 0.7538 | 0.0872 | 0.5699 | 0.0273 | 0.0295 | 0.0578 | 0.0382 | 3.02 |
| Br a | 0.8843 | 0.3110 | 0.6718 | 0.0238 | 0.0268 | 0.0481 | 0.0329 | 2.60 |
| Br a | 0.3357 | 0.3695 | 0.2877 | 0.0237 | 0.0277 | 0.0486 | 0.0333 | 2.63 |
| Br a | 0.4536 | 0.2661 | 0.0543 | 0.0269 | 0.0310 | 0.0594 | 0.0391 | 3.09 |
| Br a | 0.6666 | 0.2924 | 0.3709 | 0.0235 | 0.0287 | 0.0601 | 0.0375 | 2.96 |
| Br a | 0.5478 | 0.3858 | 0.6022 | 0.0241 | 0.0300 | 0.0569 | 0.0370 | 2.92 |
| Br a | 0.2432 | 0.5733 | 0.0884 | 0.0263 | 0.0307 | 0.0632 | 0.0401 | 3.17 |
| Br a | 0.1254 | 0.3421 | 0.9824 | 0.0236 | 0.0269 | 0.0957 | 0.0488 | 3.85 |
| Br a | 0.3973 | 0.4748 | 0.8306 | 0.0244 | 0.0291 | 0.0676 | 0.0404 | 3.19 |
| Br a | 0.6151 | 0.1765 | 0.8246 | 0.0244 | 0.0315 | 0.0684 | 0.0414 | 3.27 |
| Br a | 0.8099 | 0.1844 | 0.1349 | 0.0283 | 0.0415 | 0.1591 | 0.0763 | 6.02 |
| Br a | 0.9694 | 0.4388 | 0.2105 | 0.0290 | 0.0447 | 0.0686 | 0.0474 | 3.75 |
| Br a | 0.0123 | 0.8617 | 0.1234 | 0.0276 | 0.0414 | 0.1801 | 0.0830 | 6.55 |
| Br a | 0.1979 | 0.1385 | 0.2151 | 0.0295 | 0.0454 | 0.0889 | 0.0546 | 4.31 |
| Br a | 0.7497 | 0.4122 | 0.9053 | 0.0256 | 0.0314 | 0.0677 | 0.0416 | 3.28 |
| Br a | 0.8715 | 0.6353 | 0.0085 | 0.0251 | 0.0263 | 0.0810 | 0.0442 | 3.49 |
| Br a | 0.3302 | 0.7063 | 0.6176 | 0.0234 | 0.0294 | 0.0634 | 0.0387 | 3.06 |
| Br a | 0.4476 | 0.6027 | 0.3886 | 0.0258 | 0.0314 | 0.0571 | 0.0381 | 3.01 |
| Br a | 0.6592 | 0.6160 | 0.7035 | 0.0234 | 0.0299 | 0.0545 | 0.0359 | 2.84 |
| Br a | 0.5404 | 0.7180 | 0.9402 | 0.0265 | 0.0329 | 0.0694 | 0.0430 | 3.39 |
| Br a | 0.2432 | 0.9008 | 0.4137 | 0.0270 | 0.0313 | 0.0569 | 0.0384 | 3.03 |
| Br a | 0.1127 | 0.6677 | 0.3214 | 0.0229 | 0.0276 | 0.0399 | 0.0301 | 2.38 |
| Br a | 0.3858 | 0.8110 | 0.1653 | 0.0253 | 0.0302 | 0.0678 | 0.0411 | 3.25 |
| Br a | 0.6002 | 0.5117 | 0.1618 | 0.0259 | 0.0292 | 0.0656 | 0.0402 | 3.18 |
| Br a | 0.7874 | 0.5393 | 0.4653 | 0.0308 | 0.0403 | 0.0646 | 0.0452 | 3.57 |
| Br a | 0.9613 | 0.7954 | 0.5298 | 0.0286 | 0.0331 | 0.0753 | 0.0457 | 3.61 |
| Br a | 0.0211 | 0.2256 | 0.4303 | 0.0255 | 0.0419 | 0.0606 | 0.0426 | 3.37 |
| Br a | 0.2231 | 0.4516 | 0.5407 | 0.0294 | 0.0395 | 0.0629 | 0.0439 | 3.47 |
| Br a | 0.7368 | 0.7472 | 0.2444 | 0.0258 | 0.0311 | 0.0690 | 0.0420 | 3.31 |
| Br a | 0.8778 | 0.9807 | 0.3454 | 0.0234 | 0.0311 | 0.0469 | 0.0338 | 2.67 |
| Br a | 0.3554 | 0.0317 | 0.9385 | 0.0246 | 0.0296 | 0.1058 | 0.0533 | 4.21 |
| Br a | 0.4624 | 0.9402 | 0.7058 | 0.0252 | 0.0305 | 0.0727 | 0.0428 | 3.38 |
| Br a | 0.6593 | 0.9516 | 0.0446 | 0.0263 | 0.0270 | 0.0701 | 0.0412 | 3.25 |
| Br a | 0.5413 | 0.0597 | 0.2722 | 0.0244 | 0.0302 | 0.0771 | 0.0439 | 3.47 |
| Br a | 0.2601 | 0.2436 | 0.7473 | 0.0246 | 0.0328 | 0.0736 | 0.0437 | 3.45 |
| Br a | 0.1215 | 0.0219 | 0.6384 | 0.0245 | 0.0334 | 0.0626 | 0.0402 | 3.17 |
| Br a | 0.3866 | 0.1468 | 0.4931 | 0.0230 | 0.0378 | 0.0640 | 0.0416 | 3.29 |
| Br a | 0.6048 | 0.8515 | 0.4844 | 0.0223 | 0.0363 | 0.0636 | 0.0407 | 3.22 |
| Y a | 0.2156 | 0.3504 | 0.1412 | 0.0205 | 0.0294 | 0.0314 | 0.0271 | 2.14 |
| Y a | 0.7879 | 0.3070 | 0.5168 | 0.0210 | 0.0309 | 0.0320 | 0.0280 | 2.21 |
| Y a | 0.3674 | 0.2593 | 0.8941 | 0.0217 | 0.0263 | 0.0355 | 0.0279 | 2.20 |
| Y a | 0.6445 | 0.3926 | 0.7582 | 0.0222 | 0.0258 | 0.0363 | 0.0281 | 2.22 |
| Y a | 0.2090 | 0.6829 | 0.4791 | 0.0221 | 0.0269 | 0.0374 | 0.0288 | 2.27 |
| Y a | 0.7741 | 0.6372 | 0.8472 | 0.0231 | 0.0281 | 0.0362 | 0.0291 | 2.30 |
| Y a | 0.3545 | 0.5969 | 0.2327 | 0.0234 | 0.0256 | 0.0392 | 0.0294 | 2.32 |
| Y a | 0.6354 | 0.7261 | 0.0945 | 0.0228 | 0.0242 | 0.0369 | 0.0280 | 2.21 |
| Y a | 0.2233 | 0.0176 | 0.7947 | 0.0255 | 0.0300 | 0.0328 | 0.0294 | 2.32 |
| Y a | 0.7797 | 0.9672 | 0.1904 | 0.0240 | 0.0275 | 0.0315 | 0.0277 | 2.18 |
| Y a | 0.3563 | 0.9279 | 0.5577 | 0.0225 | 0.0301 | 0.0358 | 0.0295 | 2.33 |
| Y a | 0.6349 | 0.0695 | 0.4269 | 0.0244 | 0.0305 | 0.0347 | 0.0299 | 2.36 |
| Ag a | 0.9360 | 0.2126 | 0.2683 | 0.0372 | 0.0607 | 0.1317 | 0.0765 | 6.04 |
| Ag a | 0.0800 | 0.4284 | 0.3580 | 0.0333 | 0.0525 | 0.1941 | 0.0933 | 7.37 |
| Au a | 0.9974 | 0.5038 | 0.5181 | 0.0328 | 0.0360 | 0.0430 | 0.0373 | 2.94 |
| Au a | 0.9891 | 0.6571 | 0.6548 | 0.0314 | 0.0375 | 0.0608 | 0.0433 | 3.42 |

| T (K) | Mean U of K | Mean U of Br | Mean U of Y | Mean U of Ag | Mean U of Au |
| --- | --- | --- | --- | --- | --- |
| 0 | 0.0069 | 0.0033 | 0.0023 | 0.0045 | 0.0023 |
| 100 | 0.0614 | 0.0159 | 0.0099 | 0.0286 | 0.0136 |
| 200 | 0.1213 | 0.0312 | 0.0192 | 0.0567 | 0.0269 |
| 300 | 0.1815 | 0.0465 | 0.0286 | 0.0849 | 0.0403 |
| 400 | 0.2419 | 0.0619 | 0.0380 | 0.1131 | 0.0536 |
| 600 | 0.3626 | 0.0928 | 0.0569 | 0.1696 | 0.0804 |
| 900 | 0.5437 | 0.1391 | 0.0853 | 0.2544 | 0.1206 |

### The strongest X-ray line, worked through

For 1 −1 1, d = 6.4863 Å, so 2θ = 13.64° and sin θ/λ = 0.0771 per Å. Each element's sum is over its atoms in the calculated cell of 60, and holds their phases and thermal factors.

| Element | f (electrons) | Sum, real part | Imaginary part |
| --- | --- | --- | --- |
| K | 17.42 | 1.545 | 0.214 |
| Br | 33.40 | −0.620 | −0.030 |
| Y | 36.56 | 11.803 | −0.115 |
| Ag | 45.08 | 1.857 | 0.005 |
| Au | 76.62 | 1.957 | −0.008 |

Adding f times each sum gives |F| = 671.4 electrons. The line's strength is |F|² times the number of equivalent reflections, 2, times the Lorentz and polarisation factor (1 + cos²2θ)/(sin²θ·cos θ) = 138.8. Neutrons have the same form without the factor 1 + cos²2θ.

### Lines

From 2θ = 3.1° to 70°, 201 distinct reflections reach 1% of the strongest for X-rays or for neutrons. These are the 150 strongest. Reflections that overlap are listed apart.

| h k l | d (Å) | 2θ (°) | Equivalents | X-ray F (electrons) | X-ray strength (strongest = 100) | Neutron F (fm) | Neutron strength (strongest = 100) |
| --- | --- | --- | --- | --- | --- | --- | --- |
| 0 0 1 | 15.8927 | 5.56 | 2 | 154.3 | 32.3 | 16.4 | 6.4 |
| 0 1 0 | 11.8069 | 7.48 | 2 | 132.2 | 13.0 | 12.4 | 2.0 |
| 1 0 0 | 10.6659 | 8.28 | 2 | 107.3 | 7.0 | 0.5 | 0.0 |
| 1 0 1 | 9.1434 | 9.67 | 2 | 136.6 | 8.3 | 13.0 | 1.3 |
| 0 1 −1 | 9.0216 | 9.80 | 2 | 117.1 | 5.9 | 2.0 | 0.0 |
| 1 1 0 | 8.9500 | 9.87 | 2 | 141.1 | 8.5 | 14.1 | 1.5 |
| 1 0 −1 | 8.5946 | 10.28 | 2 | 122.9 | 5.9 | 11.7 | 1.0 |
| 1 1 1 | 8.3042 | 10.64 | 2 | 88.1 | 2.8 | 8.8 | 0.5 |
| 1 1 −1 | 7.3750 | 11.99 | 2 | 115.9 | 3.9 | 44.8 | 10.4 |
| 1 −1 0 | 7.1715 | 12.33 | 2 | 111.0 | 3.4 | 9.0 | 0.4 |
| 0 1 2 | 6.9501 | 12.73 | 2 | 138.9 | 4.9 | 25.0 | 2.9 |
| 1 −1 1 | 6.4863 | 13.64 | 2 | 671.4 | 100.0 | 118.9 | 56.7 |
| 0 1 −2 | 6.2847 | 14.08 | 2 | 130.8 | 3.6 | 13.1 | 0.6 |
| 0 2 1 | 5.7406 | 15.42 | 2 | 98.9 | 1.7 | 20.0 | 1.3 |
| 1 2 0 | 5.7237 | 15.47 | 2 | 89.1 | 1.4 | 7.6 | 0.2 |
| 1 2 1 | 5.6444 | 15.69 | 2 | 246.6 | 10.1 | 55.7 | 9.5 |
| 1 1 −2 | 5.5723 | 15.89 | 2 | 109.1 | 1.9 | 9.6 | 0.3 |
| −1 1 2 | 5.3800 | 16.46 | 2 | 200.2 | 6.1 | 47.4 | 6.2 |
| 0 2 −1 | 5.3482 | 16.56 | 2 | 109.6 | 1.8 | 9.5 | 0.2 |
| 2 0 0 | 5.3329 | 16.61 | 2 | 53.1 | 0.4 | 32.0 | 2.8 |
| 2 1 0 | 5.3168 | 16.66 | 2 | 116.6 | 2.0 | 10.0 | 0.3 |
| 0 0 3 | 5.2976 | 16.72 | 2 | 244.2 | 8.7 | 56.7 | 8.6 |
| 1 −1 2 | 5.2696 | 16.81 | 2 | 116.8 | 2.0 | 10.6 | 0.3 |
| 2 1 1 | 5.2268 | 16.95 | 2 | 117.0 | 2.0 | 12.3 | 0.4 |
| 2 0 1 | 5.1609 | 17.17 | 2 | 108.5 | 1.6 | 8.6 | 0.2 |
| 1 2 −1 | 5.1585 | 17.18 | 2 | 116.3 | 1.9 | 10.4 | 0.3 |
| 2 1 −1 | 4.8757 | 18.18 | 2 | 199.4 | 4.9 | 25.2 | 1.4 |
| 2 1 2 | 4.6752 | 18.97 | 2 | 233.3 | 6.2 | 54.3 | 6.2 |
| 2 2 0 | 4.4750 | 19.82 | 2 | 126.2 | 1.6 | 14.0 | 0.4 |
| 1 2 −2 | 4.3621 | 20.34 | 2 | 228.9 | 5.1 | 31.9 | 1.9 |
| 2 −1 1 | 4.3507 | 20.40 | 2 | 129.0 | 1.6 | 6.8 | 0.1 |
| 2 2 −1 | 4.1602 | 21.34 | 2 | 126.1 | 1.4 | 13.9 | 0.3 |
| 0 3 0 | 3.9356 | 22.57 | 2 | 118.6 | 1.1 | 30.5 | 1.4 |
| −2 1 2 | 3.8932 | 22.82 | 2 | 141.2 | 1.5 | 23.3 | 0.8 |
| 2 0 −3 | 3.6388 | 24.44 | 2 | 475.0 | 15.0 | 102.1 | 13.4 |
| 3 1 0 | 3.6310 | 24.50 | 2 | 154.3 | 1.6 | 20.3 | 0.5 |
| 3 1 1 | 3.6205 | 24.57 | 2 | 157.3 | 1.6 | 20.0 | 0.5 |
| 2 3 0 | 3.5614 | 24.98 | 2 | 440.9 | 12.4 | 96.0 | 11.3 |
| 3 0 0 | 3.5553 | 25.03 | 2 | 261.1 | 4.3 | 41.7 | 2.1 |
| 1 2 4 | 3.5031 | 25.41 | 2 | 412.7 | 10.5 | 103.6 | 12.8 |
| 1 1 −4 | 3.4586 | 25.74 | 2 | 633.9 | 24.1 | 144.1 | 24.1 |
| 3 2 1 | 3.4057 | 26.14 | 2 | 612.2 | 21.7 | 139.6 | 22.0 |
| 2 3 −1 | 3.3740 | 26.39 | 2 | 155.1 | 1.4 | 20.9 | 0.5 |
| 0 3 3 | 3.3369 | 26.69 | 2 | 793.6 | 34.9 | 165.9 | 29.8 |
| 2 −2 2 | 3.2432 | 27.48 | 2 | 565.0 | 16.6 | 145.3 | 21.7 |
| −1 2 4 | 3.1356 | 28.44 | 2 | 168.4 | 1.4 | 27.5 | 0.7 |
| 0 3 −3 | 3.0072 | 29.68 | 2 | 241.3 | 2.6 | 38.8 | 1.3 |
| 0 3 4 | 2.9610 | 30.16 | 2 | 230.8 | 2.3 | 34.6 | 1.0 |
| −3 1 2 | 2.9490 | 30.28 | 2 | 1477.6 | 92.5 | 342.3 | 100.0 |
| 0 2 5 | 2.9344 | 30.44 | 2 | 231.6 | 2.2 | 34.5 | 1.0 |
| 1 4 −1 | 2.8987 | 30.82 | 2 | 1462.2 | 87.2 | 340.6 | 95.8 |
| 2 1 5 | 2.8783 | 31.05 | 2 | 1368.8 | 75.2 | 332.0 | 89.8 |
| 3 0 −3 | 2.8649 | 31.20 | 2 | 167.2 | 1.1 | 43.6 | 1.5 |
| 2 3 −3 | 2.7779 | 32.20 | 2 | 357.2 | 4.7 | 73.5 | 4.1 |
| 3 2 4 | 2.7567 | 32.45 | 2 | 406.5 | 6.0 | 89.2 | 6.0 |
| 2 4 −1 | 2.7498 | 32.54 | 2 | 169.8 | 1.0 | 46.8 | 1.6 |
| 1 4 −2 | 2.7087 | 33.04 | 2 | 220.1 | 1.7 | 40.3 | 1.2 |
| 0 2 −5 | 2.6802 | 33.41 | 2 | 449.0 | 6.9 | 103.4 | 7.6 |
| 4 2 1 | 2.6726 | 33.50 | 2 | 197.5 | 1.3 | 39.9 | 1.1 |
| 4 1 2 | 2.6619 | 33.64 | 2 | 463.1 | 7.2 | 108.2 | 8.2 |
| 4 1 −1 | 2.6522 | 33.77 | 2 | 375.1 | 4.7 | 79.0 | 4.3 |
| 0 1 6 | 2.6465 | 33.84 | 2 | 237.6 | 1.9 | 38.5 | 1.0 |
| 3 −2 2 | 2.6315 | 34.04 | 2 | 213.4 | 1.5 | 31.7 | 0.7 |
| 1 −4 1 | 2.6237 | 34.15 | 2 | 239.5 | 1.9 | 61.2 | 2.6 |
| −1 4 2 | 2.6201 | 34.19 | 2 | 272.8 | 2.4 | 78.5 | 4.2 |
| 1 0 6 | 2.6118 | 34.31 | 2 | 341.7 | 3.8 | 73.6 | 3.7 |
| 2 4 −2 | 2.5792 | 34.75 | 2 | 208.6 | 1.4 | 37.0 | 0.9 |
| −2 3 3 | 2.5770 | 34.78 | 2 | 347.3 | 3.8 | 72.9 | 3.5 |
| 3 1 5 | 2.5219 | 35.57 | 2 | 226.9 | 1.5 | 47.4 | 1.4 |
| 3 −3 0 | 2.3905 | 37.60 | 2 | 208.2 | 1.1 | 55.8 | 1.8 |
| 0 5 1 | 2.3734 | 37.88 | 2 | 308.2 | 2.5 | 66.8 | 2.5 |
| −4 1 2 | 2.3468 | 38.32 | 2 | 203.8 | 1.1 | 55.4 | 1.7 |
| 4 0 −3 | 2.3203 | 38.78 | 2 | 322.5 | 2.6 | 85.0 | 3.9 |
| 1 4 −4 | 2.2668 | 39.73 | 2 | 476.8 | 5.3 | 109.0 | 6.2 |
| −3 1 5 | 2.2263 | 40.49 | 2 | 212.3 | 1.0 | 71.5 | 2.6 |
| −4 2 1 | 2.2251 | 40.51 | 2 | 362.9 | 3.0 | 90.7 | 4.1 |
| 3 5 1 | 2.2245 | 40.52 | 2 | 229.7 | 1.2 | 75.3 | 2.8 |
| 1 2 7 | 2.2203 | 40.60 | 2 | 333.7 | 2.5 | 86.3 | 3.7 |
| 0 5 −2 | 2.1995 | 41.00 | 2 | 377.0 | 3.1 | 94.8 | 4.4 |
| 3 0 6 | 2.1955 | 41.08 | 2 | 244.9 | 1.3 | 71.6 | 2.5 |
| 2 5 −2 | 2.1810 | 41.36 | 2 | 267.1 | 1.5 | 73.4 | 2.6 |
| 4 1 5 | 2.1752 | 41.48 | 2 | 378.1 | 3.0 | 89.2 | 3.8 |
| 3 −3 3 | 2.1621 | 41.74 | 2 | 483.8 | 4.9 | 108.4 | 5.6 |
| 4 3 −3 | 2.1372 | 42.25 | 2 | 999.5 | 20.4 | 270.7 | 34.0 |
| 5 0 0 | 2.1332 | 42.34 | 2 | 404.7 | 3.3 | 93.4 | 4.0 |
| 3 3 6 | 2.1324 | 42.35 | 2 | 268.5 | 1.5 | 73.0 | 2.5 |
| −1 2 7 | 2.0952 | 43.14 | 2 | 1132.9 | 25.0 | 298.2 | 39.8 |
| 3 5 4 | 2.0539 | 44.06 | 2 | 1156.1 | 24.8 | 299.8 | 38.8 |
| 2 −1 7 | 2.0398 | 44.37 | 2 | 302.2 | 1.7 | 71.3 | 2.2 |
| 5 2 −2 | 2.0328 | 44.53 | 2 | 245.3 | 1.1 | 76.8 | 2.5 |
| 1 −3 6 | 2.0313 | 44.57 | 2 | 1136.9 | 23.4 | 295.7 | 36.9 |
| 3 4 −4 | 2.0269 | 44.67 | 2 | 284.2 | 1.5 | 86.6 | 3.2 |
| 5 0 3 | 2.0262 | 44.69 | 2 | 1115.4 | 22.4 | 291.8 | 35.8 |
| −3 4 2 | 2.0122 | 45.02 | 2 | 333.3 | 2.0 | 76.2 | 2.4 |
| −2 5 1 | 2.0038 | 45.22 | 2 | 1067.3 | 20.0 | 295.9 | 36.1 |
| 0 1 8 | 1.9947 | 45.43 | 2 | 281.8 | 1.4 | 77.9 | 2.5 |
| −2 3 6 | 1.9928 | 45.48 | 2 | 355.5 | 2.2 | 97.3 | 3.9 |
| 4 4 5 | 1.9616 | 46.24 | 2 | 335.4 | 1.9 | 83.2 | 2.7 |
| 2 6 3 | 1.9545 | 46.42 | 2 | 423.8 | 3.0 | 110.0 | 4.8 |
| 1 −6 0 | 1.8637 | 48.83 | 2 | 277.7 | 1.1 | 64.8 | 1.5 |
| 5 3 −3 | 1.8571 | 49.01 | 2 | 350.4 | 1.8 | 85.2 | 2.6 |
| 4 4 −4 | 1.8438 | 49.39 | 2 | 306.1 | 1.3 | 72.9 | 1.9 |
| 3 1 −7 | 1.8428 | 49.42 | 2 | 437.0 | 2.7 | 106.7 | 4.0 |
| 0 2 −8 | 1.8241 | 49.96 | 2 | 255.6 | 0.9 | 84.6 | 2.5 |
| 4 0 −6 | 1.8194 | 50.10 | 2 | 245.1 | 0.8 | 80.3 | 2.2 |
| −2 1 8 | 1.8076 | 50.45 | 2 | 317.1 | 1.4 | 83.2 | 2.4 |
| 5 5 1 | 1.8067 | 50.47 | 2 | 492.2 | 3.3 | 121.1 | 5.0 |
| 6 1 2 | 1.8053 | 50.51 | 2 | 325.9 | 1.4 | 94.0 | 3.0 |
| 6 1 −1 | 1.7886 | 51.02 | 2 | 406.0 | 2.2 | 99.4 | 3.3 |
| 4 6 0 | 1.7807 | 51.26 | 2 | 203.7 | 0.5 | 71.1 | 1.7 |
| 2 5 −5 | 1.7806 | 51.27 | 2 | 420.9 | 2.3 | 103.8 | 3.6 |
| 1 5 7 | 1.7710 | 51.56 | 2 | 340.3 | 1.5 | 86.6 | 2.5 |
| 4 6 3 | 1.7656 | 51.73 | 2 | 283.5 | 1.0 | 82.0 | 2.2 |
| 1 0 9 | 1.7612 | 51.87 | 2 | 394.3 | 2.0 | 105.6 | 3.6 |
| −3 4 5 | 1.7585 | 51.96 | 2 | 432.3 | 2.4 | 117.1 | 4.5 |
| 3 −3 6 | 1.7565 | 52.02 | 2 | 314.9 | 1.3 | 89.6 | 2.6 |
| 2 4 8 | 1.7516 | 52.18 | 2 | 315.2 | 1.3 | 95.3 | 2.9 |
| 5 3 6 | 1.7402 | 52.55 | 2 | 323.4 | 1.3 | 91.7 | 2.7 |
| 0 4 8 | 1.7375 | 52.63 | 2 | 210.9 | 0.6 | 66.7 | 1.4 |
| 1 7 2 | 1.7302 | 52.87 | 2 | 388.8 | 1.9 | 108.9 | 3.8 |
| 2 2 −8 | 1.7293 | 52.90 | 2 | 954.0 | 11.2 | 255.7 | 20.7 |
| 5 −3 0 | 1.7238 | 53.08 | 2 | 411.7 | 2.1 | 116.1 | 4.2 |
| 5 5 4 | 1.7236 | 53.09 | 2 | 236.5 | 0.7 | 67.5 | 1.4 |
| 6 2 4 | 1.7186 | 53.26 | 2 | 216.8 | 0.6 | 74.7 | 1.7 |
| 0 4 −7 | 1.7123 | 53.47 | 2 | 237.5 | 0.7 | 70.8 | 1.6 |
| 4 −1 7 | 1.7106 | 53.53 | 2 | 454.0 | 2.5 | 118.6 | 4.4 |
| 1 −6 3 | 1.7101 | 53.54 | 2 | 413.3 | 2.0 | 116.9 | 4.2 |
| 2 6 6 | 1.7070 | 53.65 | 2 | 205.4 | 0.5 | 69.8 | 1.5 |
| 6 4 2 | 1.7029 | 53.79 | 2 | 946.7 | 10.6 | 253.5 | 19.8 |
| 4 3 −6 | 1.7009 | 53.86 | 2 | 367.3 | 1.6 | 105.1 | 3.4 |
| −5 1 5 | 1.6731 | 54.83 | 2 | 301.1 | 1.0 | 73.1 | 1.6 |
| 0 6 6 | 1.6684 | 54.99 | 2 | 1009.5 | 11.4 | 279.2 | 23.2 |
| 6 4 −1 | 1.6643 | 55.14 | 2 | 333.7 | 1.2 | 96.4 | 2.8 |
| 5 4 −4 | 1.6609 | 55.26 | 2 | 345.1 | 1.3 | 87.0 | 2.2 |
| 5 −2 5 | 1.6350 | 56.21 | 2 | 254.4 | 0.7 | 73.8 | 1.6 |
| 4 −4 4 | 1.6216 | 56.72 | 2 | 1007.4 | 10.6 | 276.9 | 21.7 |
| 3 3 9 | 1.6209 | 56.75 | 2 | 330.9 | 1.1 | 89.0 | 2.2 |
| 2 −4 7 | 1.5951 | 57.75 | 2 | 263.9 | 0.7 | 73.0 | 1.5 |
| 6 −1 4 | 1.5940 | 57.79 | 2 | 250.8 | 0.6 | 71.9 | 1.4 |
| 1 3 −9 | 1.5396 | 60.04 | 2 | 308.5 | 0.9 | 80.7 | 1.7 |
| 7 3 3 | 1.5234 | 60.75 | 2 | 314.9 | 0.9 | 81.5 | 1.7 |
| 4 7 5 | 1.5118 | 61.26 | 2 | 270.7 | 0.6 | 73.9 | 1.4 |
| −1 7 5 | 1.4954 | 62.01 | 2 | 338.0 | 1.0 | 93.0 | 2.1 |
| 6 2 7 | 1.4938 | 62.08 | 2 | 280.3 | 0.7 | 80.0 | 1.6 |
| −6 2 4 | 1.4745 | 62.99 | 2 | 828.9 | 5.7 | 237.6 | 13.6 |
| 2 8 −2 | 1.4494 | 64.21 | 2 | 819.0 | 5.3 | 235.4 | 13.0 |
| 4 2 10 | 1.4392 | 64.72 | 2 | 794.3 | 4.9 | 236.4 | 13.0 |
| 5 3 9 | 1.4342 | 64.97 | 2 | 247.9 | 0.5 | 83.8 | 1.6 |
| 0 4 11 | 1.3570 | 69.17 | 2 | 293.3 | 0.6 | 83.5 | 1.5 |
| 7 2 −5 | 1.3499 | 69.59 | 2 | 573.9 | 2.2 | 180.9 | 6.9 |

## Limits

As a test, six supercells were drawn from the harmonic phonons' own distribution of displacements, with zero-point motion. This is the rms force that the harmonic constants miss in them, as a share of the whole, at the first of 100, 300 and 600 K where it passes 40%. The test's supercell is smaller than the phonons', and has harmonic constants of its own. A large share need not shift an element's mean frequency much.

| T (K) | All atoms of ordering F2-1 | K | Br | Y | Ag | Au |
| --- | --- | --- | --- | --- | --- | --- |
| 300 | 33% | 60% | 31% | 28% | 59% | 55% |
| 600 | 46% | 53% | 44% | 38% | 61% | 75% |

| T (K) | All atoms of ordering F2-2 | K | Br | Y | Ag | Au |
| --- | --- | --- | --- | --- | --- | --- |
| 100 | 19% | 25% | 20% | 16% | 53% | 19% |
| 600 | 54% | 61% | 51% | 39% | 90% | 56% |

Texture, absorption, anomalous scattering and diffuse scattering are left out. Each ordering is periodic, so lines that come only from its order would be weaker, broader or absent in a disordered sample. With the force constants interpolated between the supercell's own wave vectors, ordering F2-1 has imaginary modes down to 0.07i THz, which are left out of any sum that meets them. At q = (−1/11, 1/11, −1/11) in the conventional cell's reciprocal axes, interpolation gives 0.07i THz, and a supercell that holds that wave vector gives 0.11 THz. So that mode is an artefact of the interpolation. With the force constants interpolated between the supercell's own wave vectors, ordering F2-2 has imaginary modes down to 0.06i THz, which are left out of any sum that meets them. At q = (−1/14, 1/14, −1/14) in the conventional cell's reciprocal axes, interpolation gives 0.06i THz, and a supercell that holds that wave vector gives 0.09 THz. So that mode is an artefact of the interpolation. In ordering F2-1 46% of the rms force at 600 K isn't harmonic, so its values at that temperature and above are rough. For K in ordering F2-1 60% of the rms force isn't harmonic at 300 K, so that element's motion is rough from there. In ordering F2-2 54% of the rms force at 600 K isn't harmonic, so its values at that temperature and above are rough. For Ag in ordering F2-2 53% of the rms force isn't harmonic at 100 K, so that element's motion is rough from there. No separate long-range electric term is added to the phonons, so the splitting of longitudinal from transverse optical modes is missing at Γ and rough near it.
